# Powder patterns and thermal motion: Sr6Ti3Ge2RuO18, polymorph F1

DFT here is VASP in r²SCAN+rVV10.

The nominal charges in Sr6Ti3Ge2RuO18 are Sr +2, Ti +4, Ge +4, Ru +4 and O -2.

The phonons here are calculated in the learned interatomic potential that was used for the structure search.

A powder pattern is how a laboratory would recognise the phase. The lines' places follow from the cell by Bragg's law, λ = 2d sin θ, and their strengths from the structure factor F = Σ f·exp(−2π² g·U·g)·exp(2πi g·r), summed over the atoms. Here g is the reciprocal vector of length 1/d, r an atom's place, U its tensor of mean square displacements, and f its scattering strength. For X-rays f starts at the atomic number and falls with sin θ/λ, and for neutrons it's a fixed length, which doesn't grow with the atomic number. Both come from standard tables for neutral, natural atoms. The wavelength is set to λ = 1.5406 Å (copper Kα₁) throughout.

Polymorph F1 is an ensemble of orderings. Patterns were simulated for ordering F1-2 (Cc, 60 atoms), ordering F1-1 (P1, 60 atoms) and ordering F1-3 (P-1, 60 atoms), which stand for 48%, 45% and 7% of its weight at 300 K, each for itself and for any uncalculated orderings that are assigned to it. The drawn pattern is their sum with those weights. Each is a periodic ordering, so disorder within a crystal isn't included.

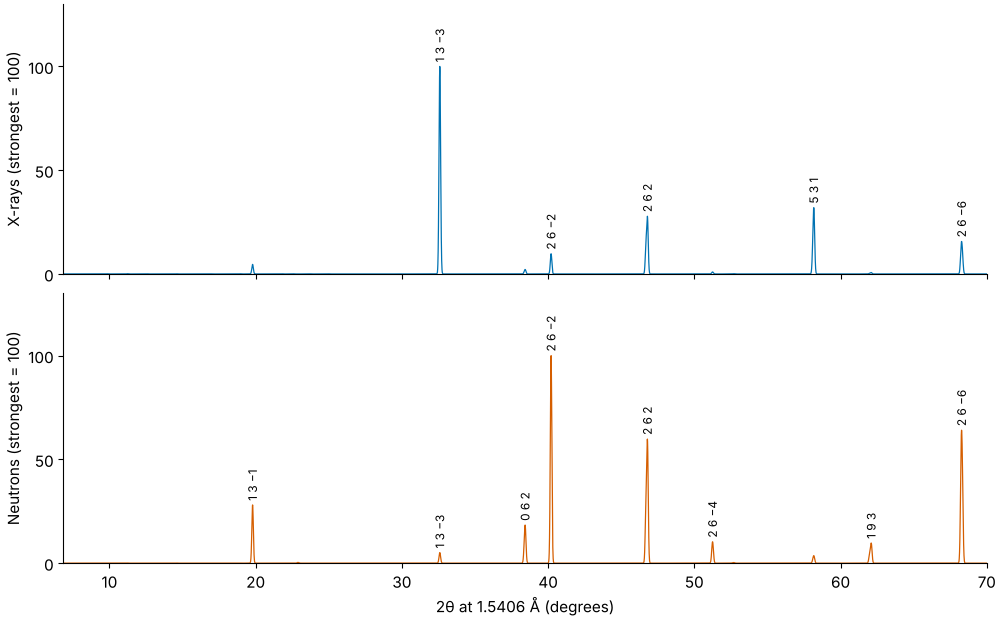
The calculated powder pattern of ordering F1-2, ordering F1-1 and ordering F1-3, added by their weights as separate crystallites, for X-rays (top) and neutrons (bottom). Lines are given a full width of 0.12°, and some strong peaks are labelled, in the conventional cell of ordering F1-2, by the reflection that adds the most at their top.

## Ordering F1-2

DFT's static cell, in Cc, has a = 9.481, b = 16.394 and c = 9.475 Å, with α = 90.0°, β = 109.6° and γ = 90.0°. The thermal strain comes from the learned potential's phonons in twelve strained cells. To first order it is the elastic compliance times Σ E·γ/V, where E is a mode's energy with its zero-point part, γ its Grüneisen tensor and V the volume. At 300 K that gives 0.40%, 0.40% and 0.40% along a, b and c. The cell then has a = 9.519, b = 16.459 and c = 9.513 Å, with α = 90.0°, β = 109.6° and γ = 90.0°, which is 1.2% larger in volume. The fractional coordinates are left as DFT's.

### Thermal motion

An atom of mass m has U = Σ E·e·e*/(m·ω²), averaged over the mesh's wave vectors and summed over the branches, where E is a mode's energy with its zero-point part and e the atom's part of its eigenvector. These come from the learned potential's harmonic phonons, on a mesh of 6×6×6. A finite mesh misses a little of the longest waves' motion. At 300 K the distinct sites have the following, in Å², with B = 8π²U for the mean.

| Element and Wyckoff letter | x | y | z | Least U | Middle | Greatest | Mean U | B |
| --- | --- | --- | --- | --- | --- | --- | --- | --- |
| O a | 0.7890 | 0.1677 | 0.8704 | 0.0031 | 0.0084 | 0.0086 | 0.0067 | 0.53 |
| O a | 0.5414 | 0.5837 | 0.8692 | 0.0030 | 0.0080 | 0.0084 | 0.0065 | 0.51 |
| O a | 0.7901 | 0.0000 | 0.8707 | 0.0029 | 0.0093 | 0.0096 | 0.0073 | 0.57 |
| O a | 0.5364 | 0.0020 | 0.6201 | 0.0027 | 0.0095 | 0.0096 | 0.0072 | 0.57 |
| O a | 0.7932 | 0.9168 | 0.6196 | 0.0027 | 0.0093 | 0.0096 | 0.0072 | 0.57 |
| O a | 0.5412 | 0.8338 | 0.6218 | 0.0028 | 0.0092 | 0.0094 | 0.0072 | 0.56 |
| O a | 0.2885 | 0.8351 | 0.3726 | 0.0031 | 0.0080 | 0.0090 | 0.0067 | 0.53 |
| O a | 0.5421 | 0.7506 | 0.3707 | 0.0031 | 0.0081 | 0.0088 | 0.0067 | 0.53 |
| O a | 0.7918 | 0.1680 | 0.3758 | 0.0026 | 0.0092 | 0.0096 | 0.0072 | 0.56 |
| O a | 0.5422 | 0.6662 | 0.6257 | 0.0031 | 0.0080 | 0.0090 | 0.0067 | 0.53 |
| O a | 0.2866 | 0.0844 | 0.6262 | 0.0030 | 0.0080 | 0.0082 | 0.0064 | 0.51 |
| O a | 0.0417 | 0.0018 | 0.6226 | 0.0031 | 0.0084 | 0.0086 | 0.0067 | 0.53 |
| O a | 0.5414 | 0.8311 | 0.1256 | 0.0031 | 0.0084 | 0.0086 | 0.0067 | 0.53 |
| O a | 0.2895 | 0.2493 | 0.1270 | 0.0031 | 0.0081 | 0.0088 | 0.0067 | 0.53 |
| O a | 0.5444 | 0.6679 | 0.1244 | 0.0030 | 0.0084 | 0.0086 | 0.0067 | 0.53 |
| O a | 0.2858 | 0.1688 | 0.3723 | 0.0030 | 0.0083 | 0.0084 | 0.0066 | 0.52 |
| O a | 0.5352 | 0.0843 | 0.3730 | 0.0027 | 0.0092 | 0.0097 | 0.0072 | 0.57 |
| O a | 0.2845 | 0.9993 | 0.3708 | 0.0031 | 0.0082 | 0.0087 | 0.0067 | 0.53 |
| Ti a | 0.4183 | 0.5850 | 0.0004 | 0.0029 | 0.0032 | 0.0034 | 0.0032 | 0.25 |
| Ti a | 0.4135 | 0.7492 | 0.4965 | 0.0028 | 0.0034 | 0.0036 | 0.0032 | 0.26 |
| Ti a | 0.4130 | 0.0841 | 0.4967 | 0.0029 | 0.0030 | 0.0036 | 0.0032 | 0.25 |
| Ge a | 0.1646 | 0.0835 | 0.7480 | 0.0024 | 0.0025 | 0.0026 | 0.0025 | 0.20 |
| Ge a | 0.6656 | 0.7505 | 0.2486 | 0.0024 | 0.0025 | 0.0026 | 0.0025 | 0.20 |
| Sr a | 0.7907 | 0.0845 | 0.6239 | 0.0053 | 0.0056 | 0.0058 | 0.0056 | 0.44 |
| Sr a | 0.5378 | 0.9159 | 0.3708 | 0.0053 | 0.0055 | 0.0059 | 0.0056 | 0.44 |
| Sr a | 0.2902 | 0.7510 | 0.1223 | 0.0051 | 0.0055 | 0.0056 | 0.0054 | 0.43 |
| Sr a | 0.5422 | 0.5833 | 0.3741 | 0.0052 | 0.0054 | 0.0057 | 0.0054 | 0.43 |
| Sr a | 0.5393 | 0.7496 | 0.8734 | 0.0052 | 0.0055 | 0.0056 | 0.0054 | 0.43 |
| Sr a | 0.2886 | 0.0830 | 0.1223 | 0.0052 | 0.0055 | 0.0056 | 0.0054 | 0.43 |
| Ru a | 0.6647 | 0.9174 | 0.7472 | 0.0019 | 0.0020 | 0.0020 | 0.0020 | 0.16 |

| T (K) | Mean U of O | Mean U of Ti | Mean U of Ge | Mean U of Sr | Mean U of Ru |
| --- | --- | --- | --- | --- | --- |
| 0 | 0.0033 | 0.0013 | 0.0010 | 0.0015 | 0.0007 |
| 100 | 0.0038 | 0.0016 | 0.0012 | 0.0022 | 0.0009 |
| 200 | 0.0051 | 0.0023 | 0.0018 | 0.0038 | 0.0014 |
| 300 | 0.0068 | 0.0032 | 0.0025 | 0.0055 | 0.0020 |
| 400 | 0.0087 | 0.0041 | 0.0032 | 0.0072 | 0.0025 |
| 600 | 0.0125 | 0.0060 | 0.0047 | 0.0107 | 0.0037 |
| 900 | 0.0184 | 0.0089 | 0.0070 | 0.0160 | 0.0056 |

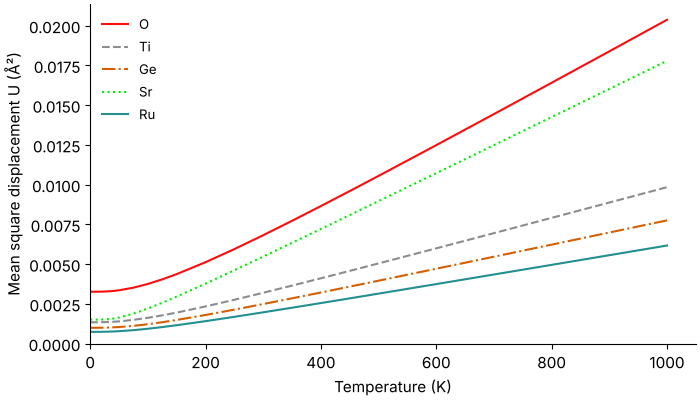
The harmonic mean square displacement along one direction in ordering F1-2, averaged over directions and over each element's atoms. What remains at 0 K is zero-point motion.

### The strongest X-ray line, worked through

For 3 3 −1, d = 2.7467 Å, so 2θ = 32.57° and sin θ/λ = 0.1820 per Å. Each element's sum is over its atoms in the calculated cell of 60, and holds their phases and thermal factors.

| Element | f (electrons) | Sum, real part | Imaginary part |
| --- | --- | --- | --- |
| O | 5.93 | −11.857 | 0.270 |
| Ti | 16.60 | 5.944 | −0.117 |
| Ge | 26.22 | 3.973 | −0.076 |
| Sr | 30.77 | 11.822 | −0.252 |
| Ru | 36.11 | 1.989 | −0.040 |

Adding f times each sum gives |F| = 568.3 electrons. The line's strength is |F|² times the number of equivalent reflections, 4, times the Lorentz and polarisation factor (1 + cos²2θ)/(sin²θ·cos θ) = 22.7. Neutrons have the same form without the factor 1 + cos²2θ.

### Lines

From 2θ = 3.1° to 70°, 47 distinct reflections reach 1% of the strongest for X-rays or for neutrons. Reflections that overlap are listed apart.

| h k l | d (Å) | 2θ (°) | Equivalents | X-ray F (electrons) | X-ray strength (strongest = 100) | Neutron F (fm) | Neutron strength (strongest = 100) |
| --- | --- | --- | --- | --- | --- | --- | --- |
| 2 0 0 | 4.4841 | 19.78 | 2 | 85.5 | 3.2 | 69.6 | 12.7 |
| 1 3 −1 | 4.4827 | 19.79 | 4 | 85.7 | 6.5 | 69.7 | 25.4 |
| 0 0 2 | 4.4813 | 19.80 | 2 | 85.9 | 3.3 | 69.8 | 12.7 |
| 3 3 −1 | 2.7467 | 32.57 | 4 | 568.3 | 100.0 | 40.3 | 3.3 |
| 1 3 −3 | 2.7454 | 32.59 | 4 | 568.3 | 99.9 | 40.2 | 3.2 |
| 2 0 2 | 2.7432 | 32.62 | 2 | 567.9 | 49.8 | 40.2 | 1.6 |
| 0 6 0 | 2.7432 | 32.62 | 2 | 568.0 | 49.8 | 40.2 | 1.6 |
| 4 0 −2 | 2.3440 | 38.37 | 2 | 77.6 | 0.7 | 69.5 | 3.6 |
| 3 3 −3 | 2.3434 | 38.38 | 4 | 74.5 | 1.2 | 66.6 | 6.6 |
| 2 0 −4 | 2.3428 | 38.39 | 2 | 71.8 | 0.6 | 63.7 | 3.0 |
| 3 3 1 | 2.3402 | 38.43 | 4 | 72.8 | 1.1 | 64.2 | 6.1 |
| 2 6 0 | 2.3400 | 38.44 | 4 | 72.2 | 1.1 | 64.1 | 6.1 |
| 0 6 2 | 2.3396 | 38.45 | 4 | 75.3 | 1.2 | 67.1 | 6.7 |
| 1 3 3 | 2.3395 | 38.45 | 4 | 74.9 | 1.2 | 67.0 | 6.7 |
| 4 0 0 | 2.2421 | 40.19 | 2 | 267.8 | 7.0 | 259.2 | 46.0 |
| 2 6 −2 | 2.2414 | 40.20 | 4 | 267.9 | 14.0 | 259.4 | 92.0 |
| 0 0 4 | 2.2407 | 40.21 | 2 | 267.9 | 7.0 | 259.4 | 46.0 |
| 4 0 −4 | 1.9438 | 46.69 | 2 | 725.2 | 36.7 | 308.7 | 50.1 |
| 2 6 2 | 1.9397 | 46.80 | 4 | 724.1 | 72.7 | 308.8 | 100.0 |
| 5 3 −1 | 1.7823 | 51.21 | 4 | 68.0 | 0.5 | 63.9 | 3.7 |
| 4 6 −2 | 1.7820 | 51.22 | 4 | 66.4 | 0.5 | 61.3 | 3.4 |
| 2 6 −4 | 1.7815 | 51.24 | 4 | 68.1 | 0.5 | 63.9 | 3.7 |
| 1 3 −5 | 1.7813 | 51.25 | 4 | 66.3 | 0.5 | 61.2 | 3.4 |
| 4 0 2 | 1.7805 | 51.27 | 2 | 64.1 | 0.2 | 58.6 | 1.5 |
| 1 9 −1 | 1.7802 | 51.28 | 4 | 66.6 | 0.5 | 61.7 | 3.4 |
| 2 0 4 | 1.7800 | 51.29 | 2 | 69.2 | 0.3 | 64.7 | 1.9 |
| 6 0 −2 | 1.5865 | 58.10 | 2 | 464.8 | 9.2 | 42.4 | 0.7 |
| 4 6 −4 | 1.5860 | 58.12 | 4 | 464.9 | 18.3 | 42.2 | 1.3 |
| 2 0 −6 | 1.5855 | 58.14 | 2 | 464.8 | 9.2 | 42.0 | 0.6 |
| 5 3 1 | 1.5847 | 58.17 | 4 | 464.2 | 18.2 | 42.4 | 1.3 |
| 3 9 −1 | 1.5845 | 58.18 | 4 | 464.4 | 18.2 | 42.3 | 1.3 |
| 1 9 −3 | 1.5842 | 58.19 | 4 | 464.6 | 18.2 | 42.6 | 1.3 |
| 1 3 5 | 1.5840 | 58.20 | 4 | 464.5 | 18.2 | 42.6 | 1.3 |
| 6 0 −4 | 1.4963 | 61.97 | 2 | 70.9 | 0.2 | 73.5 | 1.8 |
| 5 3 −5 | 1.4961 | 61.98 | 4 | 69.4 | 0.4 | 70.9 | 3.4 |
| 4 0 −6 | 1.4958 | 61.99 | 2 | 67.7 | 0.2 | 68.2 | 1.6 |
| 6 0 0 | 1.4947 | 62.04 | 2 | 62.5 | 0.1 | 58.9 | 1.2 |
| 3 9 −3 | 1.4942 | 62.06 | 4 | 61.7 | 0.3 | 58.8 | 2.3 |
| 0 0 6 | 1.4938 | 62.08 | 2 | 61.4 | 0.1 | 58.6 | 1.1 |
| 4 6 2 | 1.4935 | 62.10 | 4 | 68.8 | 0.3 | 70.1 | 3.3 |
| 3 9 1 | 1.4934 | 62.10 | 4 | 69.4 | 0.4 | 70.3 | 3.3 |
| 1 9 3 | 1.4932 | 62.11 | 4 | 70.6 | 0.4 | 73.0 | 3.5 |
| 2 6 4 | 1.4932 | 62.11 | 4 | 71.3 | 0.4 | 73.2 | 3.6 |
| 6 6 −2 | 1.3733 | 68.24 | 4 | 577.2 | 19.9 | 298.4 | 51.9 |
| 2 6 −6 | 1.3727 | 68.27 | 4 | 577.6 | 19.9 | 298.7 | 51.9 |
| 4 0 4 | 1.3716 | 68.33 | 2 | 576.5 | 9.9 | 298.6 | 25.9 |
| 0 12 0 | 1.3716 | 68.33 | 2 | 576.8 | 9.9 | 298.8 | 26.0 |

## Ordering F1-1

DFT's static cell, in P1, has a = 9.466, b = 9.467 and c = 9.471 Å, with α = 80.4°, β = 70.6° and γ = 60.1°. The thermal strain comes from the learned potential's phonons in twelve strained cells. To first order it is the elastic compliance times Σ E·γ/V, where E is a mode's energy with its zero-point part, γ its Grüneisen tensor and V the volume. At 300 K that gives 0.40%, 0.40% and 0.40% along a, b and c. The cell then has a = 9.504, b = 9.505 and c = 9.509 Å, with α = 80.4°, β = 70.6° and γ = 60.1°, which is 1.2% larger in volume. The fractional coordinates are left as DFT's.

### Thermal motion

An atom of mass m has U = Σ E·e·e*/(m·ω²), averaged over the mesh's wave vectors and summed over the branches, where E is a mode's energy with its zero-point part and e the atom's part of its eigenvector. These come from the learned potential's harmonic phonons, on a mesh of 6×6×6. A finite mesh misses a little of the longest waves' motion. At 300 K the distinct sites have the following, in Å², with B = 8π²U for the mean.

| Element and Wyckoff letter | x | y | z | Least U | Middle | Greatest | Mean U | B |
| --- | --- | --- | --- | --- | --- | --- | --- | --- |
| O a | 0.9548 | 0.8324 | 0.1311 | 0.0030 | 0.0086 | 0.0088 | 0.0068 | 0.54 |
| O a | 0.1247 | 0.0017 | 0.1310 | 0.0030 | 0.0082 | 0.0084 | 0.0065 | 0.51 |
| O a | 0.7856 | 0.1724 | 0.1305 | 0.0030 | 0.0081 | 0.0084 | 0.0065 | 0.51 |
| O a | 0.5410 | 0.1698 | 0.3740 | 0.0029 | 0.0081 | 0.0086 | 0.0066 | 0.52 |
| O a | 0.7060 | 0.3330 | 0.3753 | 0.0031 | 0.0084 | 0.0088 | 0.0068 | 0.53 |
| O a | 0.3785 | 0.4966 | 0.3758 | 0.0030 | 0.0081 | 0.0084 | 0.0065 | 0.52 |
| O a | 0.1226 | 0.4986 | 0.6291 | 0.0031 | 0.0084 | 0.0085 | 0.0067 | 0.53 |
| O a | 0.2923 | 0.6655 | 0.6268 | 0.0029 | 0.0092 | 0.0094 | 0.0071 | 0.56 |
| O a | 0.9622 | 0.8299 | 0.6233 | 0.0027 | 0.0092 | 0.0093 | 0.0071 | 0.56 |
| O a | 0.2101 | 0.8341 | 0.3738 | 0.0031 | 0.0084 | 0.0085 | 0.0067 | 0.53 |
| O a | 0.3723 | 0.9998 | 0.3735 | 0.0030 | 0.0081 | 0.0085 | 0.0065 | 0.51 |
| O a | 0.0446 | 0.1628 | 0.3766 | 0.0030 | 0.0080 | 0.0084 | 0.0065 | 0.51 |
| O a | 0.7921 | 0.1655 | 0.6273 | 0.0029 | 0.0093 | 0.0094 | 0.0072 | 0.57 |
| O a | 0.9583 | 0.3350 | 0.6288 | 0.0031 | 0.0083 | 0.0087 | 0.0067 | 0.53 |
| O a | 0.6288 | 0.4967 | 0.6241 | 0.0027 | 0.0091 | 0.0093 | 0.0071 | 0.56 |
| O a | 0.3719 | 0.4974 | 0.8800 | 0.0027 | 0.0093 | 0.0095 | 0.0072 | 0.57 |
| O a | 0.5416 | 0.6656 | 0.8772 | 0.0029 | 0.0090 | 0.0097 | 0.0072 | 0.57 |
| O a | 0.2043 | 0.8375 | 0.8812 | 0.0027 | 0.0091 | 0.0095 | 0.0071 | 0.56 |
| O a | 0.4564 | 0.8379 | 0.6244 | 0.0027 | 0.0091 | 0.0099 | 0.0072 | 0.57 |
| O a | 0.6207 | 0.0020 | 0.6238 | 0.0027 | 0.0091 | 0.0100 | 0.0073 | 0.57 |
| O a | 0.2845 | 0.1724 | 0.6275 | 0.0031 | 0.0082 | 0.0084 | 0.0066 | 0.52 |
| O a | 0.0392 | 0.1720 | 0.8756 | 0.0031 | 0.0083 | 0.0085 | 0.0066 | 0.52 |
| O a | 0.2025 | 0.3348 | 0.8756 | 0.0031 | 0.0083 | 0.0085 | 0.0066 | 0.52 |
| O a | 0.8757 | 0.4985 | 0.8756 | 0.0032 | 0.0083 | 0.0084 | 0.0066 | 0.52 |
| O a | 0.6224 | 0.4989 | 0.1301 | 0.0030 | 0.0082 | 0.0088 | 0.0067 | 0.53 |
| O a | 0.7918 | 0.6676 | 0.1283 | 0.0029 | 0.0083 | 0.0089 | 0.0067 | 0.53 |
| O a | 0.4542 | 0.8366 | 0.1278 | 0.0032 | 0.0083 | 0.0084 | 0.0066 | 0.52 |
| O a | 0.7082 | 0.8319 | 0.8761 | 0.0029 | 0.0091 | 0.0098 | 0.0072 | 0.57 |
| O a | 0.8751 | 0.0008 | 0.8808 | 0.0027 | 0.0094 | 0.0096 | 0.0072 | 0.57 |
| O a | 0.5353 | 0.1680 | 0.8813 | 0.0027 | 0.0091 | 0.0095 | 0.0071 | 0.56 |
| O a | 0.2874 | 0.1651 | 0.1307 | 0.0030 | 0.0081 | 0.0085 | 0.0065 | 0.51 |
| O a | 0.4568 | 0.3361 | 0.1310 | 0.0031 | 0.0085 | 0.0086 | 0.0067 | 0.53 |
| O a | 0.1172 | 0.5045 | 0.1293 | 0.0030 | 0.0082 | 0.0086 | 0.0066 | 0.52 |
| O a | 0.8757 | 0.5026 | 0.3730 | 0.0030 | 0.0086 | 0.0087 | 0.0067 | 0.53 |
| O a | 0.0402 | 0.6646 | 0.3736 | 0.0029 | 0.0084 | 0.0087 | 0.0067 | 0.53 |
| O a | 0.7114 | 0.8297 | 0.3730 | 0.0031 | 0.0085 | 0.0086 | 0.0067 | 0.53 |
| Ti a | 0.9985 | 0.0014 | 0.0035 | 0.0029 | 0.0031 | 0.0035 | 0.0032 | 0.25 |
| Ti a | 0.1635 | 0.6665 | 0.4990 | 0.0029 | 0.0032 | 0.0034 | 0.0032 | 0.25 |
| Ti a | 0.8337 | 0.3367 | 0.4985 | 0.0030 | 0.0033 | 0.0034 | 0.0032 | 0.25 |
| Ti a | 0.4981 | 0.0014 | 0.5006 | 0.0029 | 0.0029 | 0.0037 | 0.0032 | 0.25 |
| Ti a | 0.6667 | 0.6641 | 0.0069 | 0.0032 | 0.0032 | 0.0034 | 0.0033 | 0.26 |
| Ti a | 0.3304 | 0.3334 | 0.0041 | 0.0029 | 0.0031 | 0.0036 | 0.0032 | 0.25 |
| Ge a | 0.5817 | 0.3336 | 0.2530 | 0.0024 | 0.0025 | 0.0025 | 0.0025 | 0.19 |
| Ge a | 0.2488 | 0.0002 | 0.2523 | 0.0023 | 0.0025 | 0.0026 | 0.0025 | 0.19 |
| Ge a | 0.0813 | 0.3345 | 0.7519 | 0.0025 | 0.0025 | 0.0026 | 0.0025 | 0.20 |
| Ge a | 0.9154 | 0.6678 | 0.2512 | 0.0024 | 0.0025 | 0.0026 | 0.0025 | 0.20 |
| Sr a | 0.8735 | 0.0012 | 0.3751 | 0.0052 | 0.0055 | 0.0055 | 0.0054 | 0.43 |
| Sr a | 0.4552 | 0.3329 | 0.6266 | 0.0054 | 0.0056 | 0.0058 | 0.0056 | 0.44 |
| Sr a | 0.0408 | 0.6653 | 0.8782 | 0.0054 | 0.0055 | 0.0058 | 0.0056 | 0.44 |
| Sr a | 0.1245 | 0.0027 | 0.6262 | 0.0053 | 0.0056 | 0.0058 | 0.0056 | 0.44 |
| Sr a | 0.7080 | 0.3329 | 0.8784 | 0.0054 | 0.0056 | 0.0059 | 0.0056 | 0.44 |
| Sr a | 0.2889 | 0.6672 | 0.1282 | 0.0052 | 0.0055 | 0.0055 | 0.0054 | 0.43 |
| Sr a | 0.3709 | 0.0031 | 0.8778 | 0.0053 | 0.0056 | 0.0058 | 0.0056 | 0.44 |
| Sr a | 0.9588 | 0.3320 | 0.1266 | 0.0051 | 0.0052 | 0.0054 | 0.0053 | 0.41 |
| Sr a | 0.5398 | 0.6679 | 0.3770 | 0.0053 | 0.0054 | 0.0055 | 0.0054 | 0.43 |
| Sr a | 0.6226 | 0.0020 | 0.1289 | 0.0052 | 0.0055 | 0.0055 | 0.0054 | 0.43 |
| Sr a | 0.2077 | 0.3330 | 0.3767 | 0.0052 | 0.0053 | 0.0053 | 0.0053 | 0.42 |
| Sr a | 0.7909 | 0.6666 | 0.6261 | 0.0055 | 0.0055 | 0.0058 | 0.0056 | 0.44 |
| Ru a | 0.4151 | 0.6665 | 0.7523 | 0.0019 | 0.0020 | 0.0021 | 0.0020 | 0.16 |
| Ru a | 0.7491 | 0.0006 | 0.7521 | 0.0019 | 0.0020 | 0.0021 | 0.0020 | 0.16 |

| T (K) | Mean U of O | Mean U of Ti | Mean U of Ge | Mean U of Sr | Mean U of Ru |
| --- | --- | --- | --- | --- | --- |
| 0 | 0.0033 | 0.0013 | 0.0010 | 0.0015 | 0.0007 |
| 100 | 0.0037 | 0.0016 | 0.0012 | 0.0022 | 0.0009 |
| 200 | 0.0051 | 0.0023 | 0.0018 | 0.0038 | 0.0014 |
| 300 | 0.0068 | 0.0032 | 0.0025 | 0.0055 | 0.0020 |
| 400 | 0.0086 | 0.0041 | 0.0032 | 0.0072 | 0.0026 |
| 600 | 0.0125 | 0.0060 | 0.0047 | 0.0107 | 0.0038 |
| 900 | 0.0184 | 0.0089 | 0.0070 | 0.0160 | 0.0056 |

### The strongest X-ray line, worked through

For 1 2 3, d = 2.7467 Å, so 2θ = 32.57° and sin θ/λ = 0.1820 per Å. Each element's sum is over its atoms in the calculated cell of 60, and holds their phases and thermal factors.

| Element | f (electrons) | Sum, real part | Imaginary part |
| --- | --- | --- | --- |
| O | 5.93 | −11.852 | −0.459 |
| Ti | 16.60 | 5.940 | 0.223 |
| Ge | 26.22 | 3.971 | 0.153 |
| Sr | 30.77 | 11.818 | 0.450 |
| Ru | 36.11 | 1.988 | 0.073 |

Adding f times each sum gives |F| = 568.3 electrons. The line's strength is |F|² times the number of equivalent reflections, 2, times the Lorentz and polarisation factor (1 + cos²2θ)/(sin²θ·cos θ) = 22.7. Neutrons have the same form without the factor 1 + cos²2θ.

### Lines

From 2θ = 3.1° to 70°, 76 distinct reflections reach 1% of the strongest for X-rays or for neutrons. Reflections that overlap are listed apart.

| h k l | d (Å) | 2θ (°) | Equivalents | X-ray F (electrons) | X-ray strength (strongest = 100) | Neutron F (fm) | Neutron strength (strongest = 100) |
| --- | --- | --- | --- | --- | --- | --- | --- |
| 0 0 1 | 8.9688 | 9.85 | 2 | 17.2 | 1.1 | 4.1 | 0.3 |
| 0 0 2 | 4.4844 | 19.78 | 2 | 85.5 | 6.5 | 69.6 | 25.2 |
| 1 2 1 | 4.4824 | 19.79 | 2 | 85.8 | 6.5 | 69.7 | 25.3 |
| 2 1 0 | 4.4822 | 19.79 | 2 | 85.8 | 6.5 | 69.8 | 25.3 |
| 1 −1 1 | 4.4812 | 19.80 | 2 | 85.8 | 6.5 | 69.7 | 25.3 |
| 1 2 3 | 2.7467 | 32.57 | 2 | 568.3 | 100.0 | 40.3 | 3.3 |
| 2 1 −2 | 2.7466 | 32.57 | 2 | 568.3 | 100.0 | 40.3 | 3.3 |
| 0 3 0 | 2.7453 | 32.59 | 2 | 568.2 | 99.8 | 40.2 | 3.2 |
| 3 0 1 | 2.7451 | 32.59 | 2 | 568.2 | 99.8 | 40.2 | 3.2 |
| 1 −1 3 | 2.7434 | 32.61 | 2 | 567.9 | 99.6 | 40.3 | 3.2 |
| 3 3 1 | 2.7429 | 32.62 | 2 | 568.0 | 99.6 | 40.2 | 3.2 |
| −1 1 3 | 2.3440 | 38.37 | 2 | 77.5 | 1.3 | 69.4 | 7.1 |
| 0 3 2 | 2.3433 | 38.38 | 2 | 74.2 | 1.2 | 66.3 | 6.5 |
| 3 0 −1 | 2.3432 | 38.39 | 2 | 74.9 | 1.2 | 67.0 | 6.7 |
| 2 −2 0 | 2.3426 | 38.39 | 2 | 72.2 | 1.1 | 63.9 | 6.1 |
| 1 2 −3 | 2.3404 | 38.43 | 2 | 72.0 | 1.1 | 63.3 | 5.9 |
| 2 1 4 | 2.3403 | 38.43 | 2 | 73.7 | 1.2 | 65.1 | 6.3 |
| 3 3 −1 | 2.3399 | 38.44 | 2 | 73.0 | 1.1 | 64.8 | 6.2 |
| 3 3 3 | 2.3399 | 38.44 | 2 | 71.8 | 1.1 | 63.6 | 6.0 |
| 2 4 0 | 2.3395 | 38.45 | 2 | 76.0 | 1.2 | 68.0 | 6.8 |
| 0 3 −2 | 2.3395 | 38.45 | 2 | 74.5 | 1.2 | 66.4 | 6.5 |
| 3 0 3 | 2.3394 | 38.45 | 2 | 75.5 | 1.2 | 67.5 | 6.7 |
| 4 2 2 | 2.3394 | 38.45 | 2 | 74.2 | 1.2 | 66.0 | 6.4 |
| 0 0 4 | 2.2422 | 40.19 | 2 | 268.0 | 14.0 | 259.2 | 91.8 |
| 2 4 2 | 2.2412 | 40.21 | 2 | 267.9 | 14.0 | 259.4 | 91.8 |
| 4 2 0 | 2.2411 | 40.21 | 2 | 267.9 | 14.0 | 259.4 | 91.8 |
| 2 −2 2 | 2.2406 | 40.22 | 2 | 267.9 | 14.0 | 259.4 | 91.7 |
| −2 2 2 | 1.9436 | 46.70 | 2 | 725.1 | 73.3 | 308.7 | 100.0 |
| 2 4 −2 | 1.9397 | 46.80 | 2 | 724.1 | 72.7 | 308.9 | 99.8 |
| 4 2 4 | 1.9396 | 46.80 | 2 | 724.2 | 72.7 | 308.9 | 99.8 |
| 2 1 −4 | 1.7823 | 51.21 | 2 | 67.5 | 0.5 | 63.0 | 3.6 |
| 1 2 5 | 1.7823 | 51.21 | 2 | 68.8 | 0.5 | 64.8 | 3.8 |
| 2 4 4 | 1.7820 | 51.22 | 2 | 65.9 | 0.5 | 60.5 | 3.3 |
| 4 2 −2 | 1.7819 | 51.23 | 2 | 67.3 | 0.5 | 62.4 | 3.5 |
| 1 5 1 | 1.7814 | 51.24 | 2 | 68.7 | 0.5 | 64.6 | 3.7 |
| 5 1 1 | 1.7813 | 51.25 | 2 | 67.8 | 0.5 | 63.4 | 3.6 |
| 1 −4 1 | 1.7812 | 51.25 | 2 | 65.9 | 0.5 | 60.7 | 3.3 |
| 4 −1 2 | 1.7811 | 51.25 | 2 | 66.7 | 0.5 | 61.8 | 3.4 |
| 1 −1 5 | 1.7806 | 51.27 | 2 | 64.5 | 0.5 | 58.8 | 3.1 |
| 4 5 2 | 1.7800 | 51.28 | 2 | 66.8 | 0.5 | 62.0 | 3.4 |
| 2 −2 4 | 1.7800 | 51.28 | 2 | 69.1 | 0.5 | 64.4 | 3.7 |
| 5 4 1 | 1.7800 | 51.29 | 2 | 66.3 | 0.5 | 61.2 | 3.4 |
| −1 1 5 | 1.5865 | 58.09 | 2 | 464.8 | 18.3 | 42.4 | 1.3 |
| 1 5 3 | 1.5859 | 58.12 | 2 | 464.7 | 18.3 | 42.1 | 1.3 |
| 5 1 −1 | 1.5858 | 58.12 | 2 | 464.7 | 18.3 | 42.1 | 1.3 |
| 3 −3 1 | 1.5854 | 58.14 | 2 | 464.5 | 18.3 | 42.0 | 1.3 |
| 1 2 −5 | 1.5848 | 58.16 | 2 | 464.2 | 18.2 | 42.4 | 1.3 |
| 2 1 6 | 1.5848 | 58.16 | 2 | 464.3 | 18.2 | 42.5 | 1.3 |
| 4 5 4 | 1.5843 | 58.18 | 2 | 464.5 | 18.2 | 42.3 | 1.3 |
| 5 4 −1 | 1.5843 | 58.18 | 2 | 464.4 | 18.2 | 42.4 | 1.3 |
| 3 6 1 | 1.5841 | 58.19 | 2 | 464.6 | 18.2 | 42.5 | 1.3 |
| 6 3 2 | 1.5840 | 58.20 | 2 | 464.6 | 18.2 | 42.5 | 1.3 |
| 1 −4 3 | 1.5840 | 58.20 | 2 | 464.3 | 18.2 | 42.5 | 1.3 |
| 4 −1 4 | 1.5839 | 58.20 | 2 | 464.4 | 18.2 | 42.6 | 1.3 |
| −2 2 4 | 1.4963 | 61.97 | 2 | 70.6 | 0.4 | 73.1 | 3.6 |
| −1 4 3 | 1.4960 | 61.98 | 2 | 69.3 | 0.4 | 70.4 | 3.3 |
| −4 1 2 | 1.4960 | 61.98 | 2 | 69.8 | 0.4 | 71.2 | 3.4 |
| −3 3 1 | 1.4957 | 62.00 | 2 | 67.5 | 0.3 | 68.2 | 3.1 |
| 0 0 6 | 1.4948 | 62.04 | 2 | 62.7 | 0.3 | 59.0 | 2.3 |
| 3 6 3 | 1.4941 | 62.07 | 2 | 61.7 | 0.3 | 58.8 | 2.3 |
| 6 3 0 | 1.4941 | 62.07 | 2 | 61.7 | 0.3 | 58.7 | 2.3 |
| 3 −3 3 | 1.4937 | 62.09 | 2 | 61.8 | 0.3 | 58.7 | 2.3 |
| 2 4 −4 | 1.4935 | 62.10 | 2 | 68.5 | 0.3 | 69.2 | 3.2 |
| 4 2 6 | 1.4935 | 62.10 | 2 | 69.7 | 0.4 | 71.0 | 3.4 |
| 4 5 −2 | 1.4934 | 62.10 | 2 | 69.8 | 0.4 | 71.0 | 3.3 |
| 5 4 5 | 1.4933 | 62.11 | 2 | 69.2 | 0.4 | 70.0 | 3.2 |
| 1 5 −3 | 1.4932 | 62.11 | 2 | 70.8 | 0.4 | 72.4 | 3.5 |
| 3 6 −1 | 1.4932 | 62.11 | 2 | 71.4 | 0.4 | 73.9 | 3.6 |
| 5 1 5 | 1.4931 | 62.12 | 2 | 71.6 | 0.4 | 73.6 | 3.6 |
| 6 3 4 | 1.4931 | 62.12 | 2 | 70.3 | 0.4 | 72.2 | 3.5 |
| 2 4 6 | 1.3733 | 68.24 | 2 | 577.4 | 19.9 | 298.5 | 51.8 |
| 4 2 −4 | 1.3733 | 68.24 | 2 | 577.3 | 19.9 | 298.6 | 51.8 |
| 0 6 0 | 1.3726 | 68.28 | 2 | 577.3 | 19.9 | 298.7 | 51.8 |
| 6 0 2 | 1.3725 | 68.28 | 2 | 577.4 | 19.9 | 298.8 | 51.8 |
| 2 −2 6 | 1.3717 | 68.33 | 2 | 576.5 | 19.8 | 298.8 | 51.8 |
| 6 6 2 | 1.3714 | 68.34 | 2 | 577.1 | 19.8 | 299.0 | 51.8 |

## Ordering F1-3

DFT's static cell, in P-1, has a = 9.468, b = 9.469 and c = 9.472 Å, with α = 80.3°, β = 60.1° and γ = 70.6°. The thermal strain comes from the learned potential's phonons in twelve strained cells. To first order it is the elastic compliance times Σ E·γ/V, where E is a mode's energy with its zero-point part, γ its Grüneisen tensor and V the volume. At 300 K that gives 0.40%, 0.40% and 0.40% along a, b and c. The cell then has a = 9.506, b = 9.507 and c = 9.510 Å, with α = 80.3°, β = 60.1° and γ = 70.6°, which is 1.2% larger in volume. The fractional coordinates are left as DFT's.

### Thermal motion

An atom of mass m has U = Σ E·e·e*/(m·ω²), averaged over the mesh's wave vectors and summed over the branches, where E is a mode's energy with its zero-point part and e the atom's part of its eigenvector. These come from the learned potential's harmonic phonons, on a mesh of 6×6×6. A finite mesh misses a little of the longest waves' motion. At 300 K the distinct sites have the following, in Å², with B = 8π²U for the mean.

| Element and Wyckoff letter | x | y | z | Least U | Middle | Greatest | Mean U | B |
| --- | --- | --- | --- | --- | --- | --- | --- | --- |
| O i | 0.1218 | 0.1231 | 0.5056 | 0.0030 | 0.0085 | 0.0085 | 0.0067 | 0.53 |
| O i | 0.9552 | 0.1250 | 0.3329 | 0.0031 | 0.0084 | 0.0088 | 0.0068 | 0.53 |
| O i | 0.2873 | 0.1277 | 0.1709 | 0.0027 | 0.0092 | 0.0096 | 0.0072 | 0.57 |
| O i | 0.5421 | 0.8732 | 0.1712 | 0.0027 | 0.0094 | 0.0098 | 0.0073 | 0.58 |
| O i | 0.3756 | 0.8756 | 0.0011 | 0.0027 | 0.0091 | 0.0095 | 0.0071 | 0.56 |
| O i | 0.9587 | 0.6241 | 0.8336 | 0.0029 | 0.0095 | 0.0097 | 0.0073 | 0.58 |
| O i | 0.7919 | 0.6223 | 0.6656 | 0.0031 | 0.0083 | 0.0087 | 0.0067 | 0.53 |
| O i | 0.1288 | 0.6220 | 0.4973 | 0.0030 | 0.0080 | 0.0084 | 0.0065 | 0.51 |
| O i | 0.7098 | 0.8778 | 0.3360 | 0.0031 | 0.0085 | 0.0086 | 0.0067 | 0.53 |
| O i | 0.0387 | 0.8798 | 0.1686 | 0.0031 | 0.0082 | 0.0088 | 0.0067 | 0.53 |
| O i | 0.2914 | 0.6243 | 0.1702 | 0.0031 | 0.0081 | 0.0090 | 0.0067 | 0.53 |
| O i | 0.1277 | 0.6277 | 0.9998 | 0.0025 | 0.0091 | 0.0098 | 0.0072 | 0.57 |
| O i | 0.4640 | 0.6231 | 0.8326 | 0.0031 | 0.0082 | 0.0087 | 0.0067 | 0.53 |
| O i | 0.5453 | 0.3776 | 0.6648 | 0.0031 | 0.0083 | 0.0085 | 0.0067 | 0.53 |
| O i | 0.6237 | 0.6243 | 0.5062 | 0.0030 | 0.0082 | 0.0085 | 0.0066 | 0.52 |
| O i | 0.7874 | 0.6263 | 0.1731 | 0.0027 | 0.0092 | 0.0099 | 0.0073 | 0.57 |
| O i | 0.6306 | 0.1234 | 0.4945 | 0.0030 | 0.0081 | 0.0084 | 0.0065 | 0.51 |
| O i | 0.7912 | 0.1227 | 0.1680 | 0.0031 | 0.0081 | 0.0090 | 0.0068 | 0.53 |
| Ti i | 0.0827 | 0.2483 | 0.3378 | 0.0030 | 0.0033 | 0.0034 | 0.0032 | 0.25 |
| Ti i | 0.2482 | 0.7482 | 0.0001 | 0.0027 | 0.0034 | 0.0036 | 0.0032 | 0.25 |
| Ti i | 0.5832 | 0.7494 | 0.3352 | 0.0029 | 0.0030 | 0.0036 | 0.0032 | 0.25 |
| Ge i | 0.8335 | 0.0010 | 0.3323 | 0.0024 | 0.0025 | 0.0026 | 0.0025 | 0.20 |
| Ge i | 0.6668 | 0.5002 | 0.6671 | 0.0024 | 0.0025 | 0.0025 | 0.0025 | 0.20 |
| Sr i | 0.2083 | 0.8739 | 0.3351 | 0.0052 | 0.0055 | 0.0056 | 0.0054 | 0.43 |
| Sr i | 0.6238 | 0.6243 | 0.0009 | 0.0053 | 0.0056 | 0.0059 | 0.0056 | 0.44 |
| Sr i | 0.0430 | 0.3744 | 0.6646 | 0.0052 | 0.0055 | 0.0056 | 0.0054 | 0.43 |
| Sr i | 0.7059 | 0.3752 | 0.3362 | 0.0052 | 0.0054 | 0.0057 | 0.0054 | 0.43 |
| Sr i | 0.1248 | 0.1243 | 0.9992 | 0.0054 | 0.0056 | 0.0059 | 0.0056 | 0.44 |
| Sr i | 0.5417 | 0.8753 | 0.6642 | 0.0051 | 0.0055 | 0.0056 | 0.0054 | 0.43 |
| Ru d | 0.5000 | 0.0000 | 0.0000 | 0.0019 | 0.0020 | 0.0020 | 0.0020 | 0.15 |
| Ru c | 0.0000 | 0.5000 | 0.0000 | 0.0019 | 0.0020 | 0.0021 | 0.0020 | 0.16 |

| T (K) | Mean U of O | Mean U of Ti | Mean U of Ge | Mean U of Sr | Mean U of Ru |
| --- | --- | --- | --- | --- | --- |
| 0 | 0.0033 | 0.0013 | 0.0010 | 0.0015 | 0.0007 |
| 100 | 0.0038 | 0.0016 | 0.0012 | 0.0022 | 0.0009 |
| 200 | 0.0051 | 0.0023 | 0.0018 | 0.0038 | 0.0014 |
| 300 | 0.0068 | 0.0032 | 0.0025 | 0.0055 | 0.0020 |
| 400 | 0.0087 | 0.0041 | 0.0032 | 0.0072 | 0.0025 |
| 600 | 0.0125 | 0.0060 | 0.0047 | 0.0107 | 0.0037 |
| 900 | 0.0185 | 0.0089 | 0.0070 | 0.0160 | 0.0056 |

### The strongest X-ray line, worked through

For 0 0 3, d = 2.7479 Å, so 2θ = 32.56° and sin θ/λ = 0.1820 per Å. Each element's sum is over its atoms in the calculated cell of 60, and holds their phases and thermal factors.

| Element | f (electrons) | Sum, real part | Imaginary part |
| --- | --- | --- | --- |
| O | 5.93 | −11.842 | 0.000 |
| Ti | 16.60 | 5.942 | 0.000 |
| Ge | 26.22 | 3.974 | 0.000 |
| Sr | 30.77 | 11.820 | 0.000 |
| Ru | 36.12 | 1.990 | 0.000 |

Adding f times each sum gives |F| = 568.2 electrons. The line's strength is |F|² times the number of equivalent reflections, 2, times the Lorentz and polarisation factor (1 + cos²2θ)/(sin²θ·cos θ) = 22.7. Neutrons have the same form without the factor 1 + cos²2θ.

### Lines

From 2θ = 3.1° to 70°, 75 distinct reflections reach 1% of the strongest for X-rays or for neutrons. Reflections that overlap are listed apart.

| h k l | d (Å) | 2θ (°) | Equivalents | X-ray F (electrons) | X-ray strength (strongest = 100) | Neutron F (fm) | Neutron strength (strongest = 100) |
| --- | --- | --- | --- | --- | --- | --- | --- |
| 1 1 2 | 4.4852 | 19.78 | 2 | 85.3 | 6.5 | 69.6 | 25.2 |
| 1 1 −1 | 4.4850 | 19.78 | 2 | 85.4 | 6.5 | 69.6 | 25.2 |
| 0 2 0 | 4.4823 | 19.79 | 2 | 86.1 | 6.6 | 69.9 | 25.4 |
| 2 0 1 | 4.4817 | 19.79 | 2 | 86.1 | 6.6 | 69.9 | 25.4 |
| 0 0 3 | 2.7479 | 32.56 | 2 | 568.2 | 100.0 | 40.3 | 3.3 |
| 1 3 2 | 2.7471 | 32.57 | 2 | 568.4 | 100.0 | 40.2 | 3.2 |
| 3 1 0 | 2.7467 | 32.57 | 2 | 568.3 | 99.9 | 40.2 | 3.2 |
| 2 −2 1 | 2.7450 | 32.59 | 2 | 568.3 | 99.8 | 40.2 | 3.2 |
| 1 3 −1 | 2.7436 | 32.61 | 2 | 568.0 | 99.6 | 40.2 | 3.2 |
| 3 1 3 | 2.7434 | 32.61 | 2 | 568.0 | 99.6 | 40.2 | 3.2 |
| 0 2 3 | 2.3449 | 38.36 | 2 | 77.4 | 1.3 | 69.4 | 7.1 |
| 2 0 −2 | 2.3447 | 38.36 | 2 | 76.4 | 1.3 | 68.3 | 6.9 |
| −1 3 1 | 2.3436 | 38.38 | 2 | 73.3 | 1.2 | 65.4 | 6.3 |
| 3 −1 0 | 2.3434 | 38.38 | 2 | 72.3 | 1.1 | 64.3 | 6.1 |
| 3 3 3 | 2.3407 | 38.43 | 2 | 72.5 | 1.1 | 63.7 | 6.0 |
| 3 3 0 | 2.3406 | 38.43 | 2 | 75.4 | 1.2 | 66.8 | 6.6 |
| 0 2 −3 | 2.3406 | 38.43 | 2 | 71.2 | 1.1 | 62.6 | 5.8 |
| 2 0 4 | 2.3405 | 38.43 | 2 | 73.2 | 1.2 | 64.7 | 6.2 |
| 2 4 1 | 2.3403 | 38.43 | 2 | 73.4 | 1.2 | 65.7 | 6.4 |
| 4 2 2 | 2.3400 | 38.44 | 2 | 72.5 | 1.1 | 64.7 | 6.2 |
| 1 −3 2 | 2.3393 | 38.45 | 2 | 74.8 | 1.2 | 66.8 | 6.6 |
| 3 −1 3 | 2.3391 | 38.45 | 2 | 76.6 | 1.3 | 68.9 | 7.0 |
| 2 2 4 | 2.2426 | 40.18 | 2 | 267.7 | 14.0 | 259.1 | 91.7 |
| 2 2 −2 | 2.2425 | 40.18 | 2 | 267.8 | 14.0 | 259.2 | 91.7 |
| 0 4 0 | 2.2411 | 40.21 | 2 | 268.0 | 14.0 | 259.5 | 91.8 |
| 4 0 2 | 2.2408 | 40.21 | 2 | 267.9 | 14.0 | 259.4 | 91.7 |
| −2 2 2 | 1.9445 | 46.67 | 2 | 725.2 | 73.3 | 308.7 | 100.0 |
| 4 4 2 | 1.9402 | 46.78 | 2 | 724.5 | 72.8 | 308.8 | 99.7 |
| 2 −2 4 | 1.9396 | 46.80 | 2 | 723.9 | 72.6 | 308.7 | 99.6 |
| 1 1 5 | 1.7830 | 51.19 | 2 | 68.8 | 0.5 | 64.7 | 3.8 |
| 1 1 −4 | 1.7829 | 51.19 | 2 | 66.6 | 0.5 | 61.7 | 3.4 |
| 2 4 4 | 1.7827 | 51.20 | 2 | 67.3 | 0.5 | 63.3 | 3.6 |
| 4 2 −1 | 1.7825 | 51.21 | 2 | 68.8 | 0.5 | 65.2 | 3.8 |
| 1 5 2 | 1.7821 | 51.22 | 2 | 67.0 | 0.5 | 61.8 | 3.4 |
| 5 1 1 | 1.7819 | 51.23 | 2 | 65.4 | 0.5 | 59.7 | 3.2 |
| 2 −4 1 | 1.7812 | 51.25 | 2 | 67.0 | 0.5 | 62.2 | 3.5 |
| 4 −2 2 | 1.7811 | 51.25 | 2 | 67.7 | 0.5 | 63.2 | 3.6 |
| 2 4 −2 | 1.7807 | 51.26 | 2 | 64.8 | 0.5 | 59.7 | 3.2 |
| 4 2 5 | 1.7807 | 51.26 | 2 | 63.9 | 0.5 | 58.6 | 3.1 |
| 1 5 −1 | 1.7802 | 51.28 | 2 | 68.1 | 0.5 | 63.1 | 3.6 |
| 5 1 4 | 1.7800 | 51.28 | 2 | 68.9 | 0.5 | 64.2 | 3.7 |
| 1 3 5 | 1.5870 | 58.07 | 2 | 464.7 | 18.3 | 42.3 | 1.3 |
| 3 1 −3 | 1.5869 | 58.08 | 2 | 464.6 | 18.3 | 42.3 | 1.3 |
| −1 5 1 | 1.5860 | 58.12 | 2 | 464.9 | 18.3 | 42.1 | 1.3 |
| 5 −1 1 | 1.5858 | 58.12 | 2 | 464.8 | 18.3 | 42.1 | 1.3 |
| 4 4 5 | 1.5850 | 58.16 | 2 | 464.7 | 18.3 | 42.5 | 1.3 |
| 1 3 −4 | 1.5850 | 58.16 | 2 | 464.0 | 18.2 | 42.3 | 1.3 |
| 3 1 6 | 1.5850 | 58.16 | 2 | 464.2 | 18.2 | 42.5 | 1.3 |
| 4 4 −1 | 1.5849 | 58.16 | 2 | 464.6 | 18.3 | 42.7 | 1.3 |
| 2 6 1 | 1.5845 | 58.17 | 2 | 464.8 | 18.3 | 42.5 | 1.3 |
| 6 2 3 | 1.5843 | 58.18 | 2 | 464.7 | 18.2 | 42.5 | 1.3 |
| 1 −5 2 | 1.5839 | 58.20 | 2 | 464.6 | 18.2 | 42.6 | 1.3 |
| 5 −1 4 | 1.5838 | 58.20 | 2 | 464.7 | 18.2 | 42.7 | 1.3 |
| −1 3 4 | 1.4969 | 61.94 | 2 | 70.4 | 0.4 | 72.6 | 3.5 |
| −3 1 3 | 1.4969 | 61.94 | 2 | 69.9 | 0.4 | 71.7 | 3.4 |
| −2 4 2 | 1.4964 | 61.97 | 2 | 68.6 | 0.3 | 69.5 | 3.2 |
| −4 2 1 | 1.4963 | 61.97 | 2 | 68.0 | 0.3 | 68.6 | 3.1 |
| 3 3 6 | 1.4951 | 62.02 | 2 | 62.7 | 0.3 | 59.2 | 2.3 |
| 3 3 −3 | 1.4950 | 62.03 | 2 | 62.5 | 0.3 | 59.1 | 2.3 |
| 0 6 0 | 1.4941 | 62.07 | 2 | 61.1 | 0.3 | 58.4 | 2.3 |
| 6 0 3 | 1.4939 | 62.08 | 2 | 61.0 | 0.3 | 58.3 | 2.3 |
| 5 5 4 | 1.4938 | 62.09 | 2 | 68.5 | 0.3 | 70.3 | 3.3 |
| 5 5 1 | 1.4937 | 62.09 | 2 | 70.4 | 0.4 | 73.3 | 3.6 |
| 4 6 2 | 1.4937 | 62.09 | 2 | 71.4 | 0.4 | 72.9 | 3.5 |
| 1 −3 5 | 1.4936 | 62.09 | 2 | 68.0 | 0.3 | 68.3 | 3.1 |
| 6 4 3 | 1.4936 | 62.09 | 2 | 70.9 | 0.4 | 72.0 | 3.4 |
| 3 −1 6 | 1.4936 | 62.10 | 2 | 69.1 | 0.3 | 70.2 | 3.3 |
| 2 −4 4 | 1.4930 | 62.12 | 2 | 70.9 | 0.4 | 72.8 | 3.5 |
| 4 −2 5 | 1.4930 | 62.12 | 2 | 72.3 | 0.4 | 74.9 | 3.7 |
| 0 0 6 | 1.3740 | 68.20 | 2 | 576.6 | 19.9 | 297.9 | 51.6 |
| 2 6 4 | 1.3735 | 68.22 | 2 | 577.7 | 19.9 | 298.5 | 51.8 |
| 6 2 0 | 1.3734 | 68.23 | 2 | 577.5 | 19.9 | 298.5 | 51.8 |
| 4 −4 2 | 1.3725 | 68.28 | 2 | 577.7 | 19.9 | 298.9 | 51.8 |
| 2 6 −2 | 1.3718 | 68.32 | 2 | 576.8 | 19.8 | 298.7 | 51.7 |
| 6 2 6 | 1.3717 | 68.33 | 2 | 576.8 | 19.8 | 298.5 | 51.7 |

## Limits

Texture, absorption, anomalous scattering and diffuse scattering are left out. Each ordering is periodic, so lines that come only from its order would be weaker, broader or absent in a disordered sample. The neutron pattern is the nuclei's alone, with no magnetic lines. No separate long-range electric term is added to the phonons, so the splitting of longitudinal from transverse optical modes is missing at Γ and rough near it.
